# The statistical mechanics of TiBe2Se3O10

The nominal charges in TiBe2Se3O10 are Ti +4, Be +2, Se +4 and O -2. This works out the orderings within each of its polymorphs, which polymorph is lowest at each temperature, and whether it would split into other compounds. These energies come from a learned interatomic potential, not from DFT, and are for static structures at zero pressure. Heights are in meV per atom above the lowest state that the search found. A structure is given by its space group, its conventional cell in Å and degrees, and one atom of each site, with its Wyckoff position and fractional coordinates. Wave vectors and meshes refer to the primitive cell that was calculated, which isn't always the one printed. An atom's neighbours are those within 1.2 times the distance of its nearest, with each distance scaled by the two atoms' covalent radii, and any within the sum of those radii.

## Exchanges

The energy in eV to exchange two atoms and relax, from the cheapest to the dearest exchange tried:
In S1, in a cell of 48 atoms: Be with Ti, 2.10 to 3.57; Be with Se, 3.17 to 4.91; Ti with Se, 2.28 to 3.74.
In S2, in a cell of 48 atoms: Be with Ti, 1.51 to 3.67; Be with Se, 2.77 to 5.55; Ti with Se, 1.94 to 3.44.
In S3, in a cell of 32 atoms: Be with Ti, 1.71 to 2.79; Be with Se, 1.06 to 4.61; Ti with Se, 1.56 to 3.22.
In S4, in a cell of 48 atoms: Be with Ti, 1.36 to 3.82; Be with Se, 3.06 to 5.84; Ti with Se, 1.86 to 2.77.
In S5, in a cell of 64 atoms: Be with Ti, 1.27 to 3.84; Be with Se, 3.14 to 6.36; Ti with Se, 1.71 to 3.38.
In S6, in a cell of 48 atoms: Be with Ti, 1.28 to 3.59; Be with Se, 2.71 to 5.36; Ti with Se, 1.17 to 2.53.
In S7, in a cell of 64 atoms: Be with Ti, 1.42 to 4.22; Be with Se, 2.71 to 4.50; Ti with Se, 2.49 to 3.28.
In S8, in a cell of 48 atoms: Be with Ti, 0.61 to 6.23; Be with Se, 0.86 to 6.87; Ti with Se, 2.33 to 3.73.
In S9, in a cell of 64 atoms: Be with Ti, 1.09 to 3.51; Be with Se, 2.79 to 5.34; Ti with Se, 1.57 to 3.14.
In S10, in a cell of 48 atoms: Be with Ti, 1.54 to 5.81; Be with Se, 2.57 to 7.63; Ti with Se, 1.51 to 3.35.
In S11, in a cell of 32 atoms: Be with Ti, 1.35 to 2.42; Be with Se, 2.27 to 5.91; Ti with Se, 0.73 to 3.03.
In S12, in a cell of 48 atoms: Be with Ti, 1.15 to 2.78; Be with Se, 3.18 to 6.11; Ti with Se, 1.43 to 2.65.

## Competing phases

125 phases of these elements were relaxed in the same potential. They are known or predicted structures, some with an element swapped. The lowest mixture of them with the composition TiBe2Se3O10, by shares of the atoms, with formation energies in eV per atom:
0.1250 of BeO (P63mc), -3.1167
0.5625 of TiSe2O6 (P21/c), -1.6361
0.3125 of BeSeO3 (Pbca), -1.7298
The mixture's formation energy is -1.8505 and that of the lowest state of TiBe2Se3O10 is -1.8257 eV per atom, so the crystal lies 24.8 meV/atom above the mixture at 0 K, without zero-point energy. At 0 K in this potential, TiBe2Se3O10 is unstable against decomposition into BeO, TiSe2O6 and BeSeO3. A competing phase that the list lacks would raise that height.

Other phases, with the space group that each started in, its formation energy in eV per atom and its height in meV per atom above that mixture's plane, which isn't unique, as the mixture has fewer phases than elements:
BeSeO4 (I-4) -1.525, 0
BeO (F-43m) -3.110, +7
BeSe2O5 (P-1) -1.369, +14
BeO (P42/mnm) -3.099, +18
SeO2 (P42/mbc) -0.757, +48
SeO2 (Pbam) -0.757, +48
SeO2 (Pmc21) -0.752, +53
SeO2 (Pmc21) -0.750, +55
TiO2 (Pbcn) -3.226, +72
TiO2 (Pbca) -3.225, +73
TiO2 (I41/amd) -3.223, +75
TiSeO5 (C2/c) -1.753, +77
TiO2 (C2/m) -3.218, +80
TiSeO5 (Pnma) -1.740, +90
Se2O5 (P21/c) -0.585, +177
Ti9O17 (P-1) -3.200, +206
Ti8O15 (P-1) -3.197, +223
Ti7O13 (P-1) -3.193, +245
Ti6O11 (P-1) -3.187, +276
Ti6O11 (C2/m) -3.169, +293
Ti5O9 (P-1) -3.177, +321
Ti4O7 (P-1) -3.162, +390
Ti4O7 (P-1) -3.085, +467
O2 (C2/m) 0.000, +500
O2 (P41212) 0.003, +503
Ti13O22 (Cmce) -3.114, +504
Ti3O5 (C2/m) -3.138, +510
Ti3O5 (C2/c) -3.135, +513
Ti3O5 (C2/m) -3.123, +525
Ti3O5 (Cmcm) -3.113, +534
Ti11O18 (P1) -3.108, +576
Ti8O13 (R-3) -3.089, +609
Ti5O8 (P1) -3.105, +624
Ti19O30 (P1) -3.100, +655
Ti2O3 (Pnma) -3.106, +752
Ti2O3 (R-3c) -3.094, +764
Ti2O3 (Immm) -3.080, +778
Ti2O3 (P21/m) -3.035, +823
Ti3O4 (I4/mmm) -2.954, +1143
Ti10O13 (C2/m) -2.934, +1216
Ti4O5 (I4/m) -2.890, +1341
Se (P3221) 0.000, +1416
Se (P3121) 0.000, +1416
Se (P21/c) 0.020, +1435
Ti6O7 (C2/m) -2.832, +1542
TiO (P-62m) -2.731, +1966
TiO (C2/m) -2.688, +2009
TiSe5 (Cmcm) -0.626, +2036
TiO (P-6m2) -2.659, +2038
Ti2Se9 (P-1) -0.661, +2114
TiSe3 (P21/m) -0.931, +2355
BeSe (F-43m) -1.036, +2539
BeSe (P63mc) -1.028, +2547
TiSe2 (P-3m1) -1.215, +2694
TiSe2 (C2/m) -1.171, +2737
TiSe2 (C2/m) -1.129, +2779
Ti13Se24 (P-1) -1.245, +2798
Ti7Se12 (P-1) -1.265, +2906
Ti3Se5 (P-1) -1.276, +2944
Ti5Se8 (C2/m) -1.299, +2993
Ti2Se3 (P-31c) -1.308, +3099
Ti2Se3 (R-3) -1.308, +3099
Ti2Se3 (Cc) -1.306, +3101
Ti2Se3 (P21/m) -1.305, +3102
Ti3Se4 (P63/m) -1.316, +3305
Ti3Se4 (C2/m) -1.311, +3310
Ti3O2 (R-3c) -2.191, +3345
TiSe (P-6m2) -1.281, +3873
TiSe (Pnma) -1.262, +3892
TiSe (P63/mmc) -1.227, +3928
Ti2O (P-3m1) -1.935, +4161
Ti2O (Pnnm) -1.930, +4166
Ti2O (Pbcn) -1.924, +4172
Ti2O (P312) -1.894, +4203
Ti5Se4 (I4/m) -1.145, +4426
Ti5O2 (C2/c) -1.660, +4836
Ti3O (P-31c) -1.492, +5304
Ti3O (P312) -1.488, +5307
Ti3O (R32) -1.476, +5320
Ti3O (R-3c) -1.473, +5322
Ti3BeO (Cmcm) -1.247, +5337
Ti3Be3O (Fd-3m) -0.933, +5408
Ti2Se (Pnnm) -0.906, +5495
Ti2Se (Pnma) -0.900, +5501
Be (P63/mmc) 0.000, +5733
Be (P42/mnm) 0.054, +5787
Be (Im-3m) 0.099, +5832
TiBe12 (I4/mmm) -0.131, +5846
TiBe13 (Fm-3c) -0.097, +5862
TiBe11 (I41/amd) -0.125, +5871
Ti2Be17 (R-3m) -0.179, +5887
Ti2Be17 (P63/mmc) -0.178, +5888
TiBe12 (P6/mmm) -0.049, +5928
Ti4O (R-3) -1.191, +6024
TiBe5 (P6/mmm) -0.183, +6077
Ti8Se3 (C2/m) -0.745, +6110
Ti11Se4 (C2/m) -0.727, +6173
Ti6Be23 (Fm-3m) -0.186, +6201
Ti45Se16 (C2/m) -0.715, +6218
Ti6BeSe2 (P-62m) -0.660, +6221
Ti3Se (P42/n) -0.682, +6342
Ti3Se (Cmcm) -0.678, +6346
TiBe3 (R-3m) -0.175, +6348
Ti5O (C2/c) -0.995, +6500
TiBe2 (Fd-3m) -0.154, +6633
TiBe2 (P63/mmc) -0.149, +6638
TiBe2 (P6/mmm) -0.136, +6651
Ti6O (P-31c) -0.873, +6822
Ti6O (P-31m) -0.865, +6830
Ti9Se2 (Pbam) -0.482, +7052
TiBe (Pm-3m) -0.131, +7183
Ti3Be2 (P4/mmm) -0.084, +7546
Ti5Be3 (P4/mmm) -0.066, +7643
Ti2Be (I4/mmm) -0.047, +7794
Ti3Be (Pm-3m) 0.041, +8145
Ti3Be (I4/mmm) 0.048, +8152
Ti (P63/mmc) 0.000, +8894
Ti (P6/mmm) 0.010, +8904
Ti (Fm-3m) 0.069, +8963

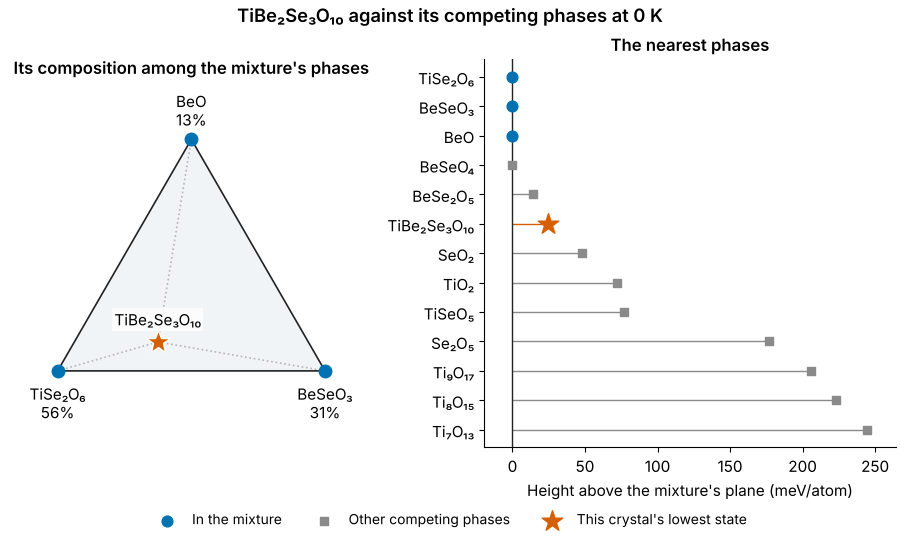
At 0 K the lowest state of TiBe2Se3O10 lies 24.8 meV/atom above the lowest mixture of the competing phases that were tried, which by shares of the atoms is 56% TiSe2O6, 31% BeSeO3 and 13% BeO. On the right, the lowest form of each nearby phase is set against a plane through the mixture's energies. With fewer phases than elements that plane isn't unique, so the other phases' heights depend on its choice.

## The polymorphs against temperature

A polymorph is one ordered structure, or one framework with all its orderings, and states of nearly the same structure count as one. Its free energy is its static energy, with the free energy of its own orderings if it has any, plus harmonic vibrations, which for a framework are interpolated between those of up to three orderings. The symmetry copies of a framework's lowest ordering don't count as entropy in it. Polymorphs don't mix: at each temperature the crystal takes the one of lowest free energy. The harmonic estimate flatters floppy frameworks, above all when hot, and knows nothing of melting. Orderings are worked out for only a few frameworks at most, so any other polymorph has no entropy of mixing, and its free energy is an upper bound.

The polymorphs in order of free energy at 300 K, with the space group (at a tolerance of its own, so it can differ from the other tables') and the volume in Å³/atom of the lowest state, and the energy in meV per atom above the products: static, and then the free energy at 100, 300, 600 and 900 K:
S1, P1, 13.22: +24.8; +27.1, +28.6, +31.5, +105.8
S4, P1, 13.46: +34.7; +34.6, +32.7, +29.7, +98.1 (soft modes, so its free energy is rough)
S2, P1, 12.04: +31.2; +31.9, +32.8, +34.1, +106.8
S5, P1, 13.44: +34.9; +35.0, +33.1, +30.2, +98.8 (soft modes, so its free energy is rough)
S9, P1, 13.20: +36.6; +35.8, +33.1, +28.8, +95.8 (soft modes, so its free energy is rough)
S6, P1, 13.36: +35.9; +35.7, +33.6, +30.5, +98.7 (soft modes, so its free energy is rough)
S3, P1, 12.79: +32.8; +33.6, +33.9, +34.5, +106.4
S12, P1, 12.78: +37.1; +36.2, +34.1, +30.6, +98.4 (soft modes, so its free energy is rough)
S13, P1, 13.11: +37.1; +36.8, +34.4, +30.8, +98.5 (soft modes, so its free energy is rough)
S15, P1, 13.18: +37.8; +37.1, +34.4, +30.3, +97.4 (soft modes, so its free energy is rough)
S20, P-1, 13.32: +39.0; +38.9, +36.7, +33.4, +101.5 (soft modes, so its free energy is rough)
S7, P1, 12.86: +36.1; +36.6, +36.8, +37.0, +108.4
S8, P1, 13.03: +36.3; +37.1, +37.1, +37.2, +108.6
S18, P1, 12.78: +38.7; +38.5, +37.2, +35.2, +104.5 (soft modes, so its free energy is rough)
S25, P1, 13.18: +40.8; +40.0, +37.5, +33.5, +100.7 (soft modes, so its free energy is rough)
S26, P1, 13.56: +40.9; +40.6, +38.3, +34.8, +102.6 (soft modes, so its free energy is rough)
S32, P1, 13.68: +41.6; +41.3, +38.9, +35.2, +102.9 (soft modes, so its free energy is rough)
S424, P1, 12.45: +64.5; +65.3, +65.5, +66.0, +137.8 (vibrations borrowed from the most alike state)

Would TiBe2Se3O10 split into other compounds? At each temperature in K, its lowest polymorph, that polymorph's free energy in meV per atom above the products', so that it splits where this is positive, and the reaction:
0 (static): S1, +24.8; TiBe2Se3O10 → BeO + TiSe2O6 + BeSeO3
100: S1, +27.1; TiBe2Se3O10 → TiSe2O6 + BeO + BeSeO3
200: S1, +27.8; TiBe2Se3O10 → TiSe2O6 + BeO + BeSeO3
300: S1, +28.6; TiBe2Se3O10 → TiSe2O6 + BeO + BeSeO3
450: S1, +30.0; TiBe2Se3O10 → TiSe2O6 + BeO + BeSeO3
600: S9, +28.8; TiBe2Se3O10 → TiSe2O6 + BeO + BeSeO3
750: S9, +45.6; TiBe2Se3O10 → 2 BeO + TiO2 + 3 SeO2 (gas)
900: S9, +95.8; TiBe2Se3O10 → 2 BeO + TiO2 + 3 SeO2 (gas)

In this potential, at 100, 200, 300, 450 and 600 K TiBe2Se3O10 is unstable, and would split into BeO, BeSeO3 and TiSe2O6; at 750 and 900 K it is unstable, and would split into BeO, TiO2 and SeO2 gas. The products are the lowest mixture of the competing phases at each temperature, as ordered harmonic solids or ideal gases at 1 bar. There are no liquids, so a temperature at which a gas appears is rough. They form no solid solutions, which flatters a hot crystal. Nothing here says how fast it would split. Among the products at 0 K, BeSeO3 came from a known structure with an element swapped. TiSe2O6 had over 1% of imaginary modes in a small supercell, which were counted as real, so the products' free energy is rough.

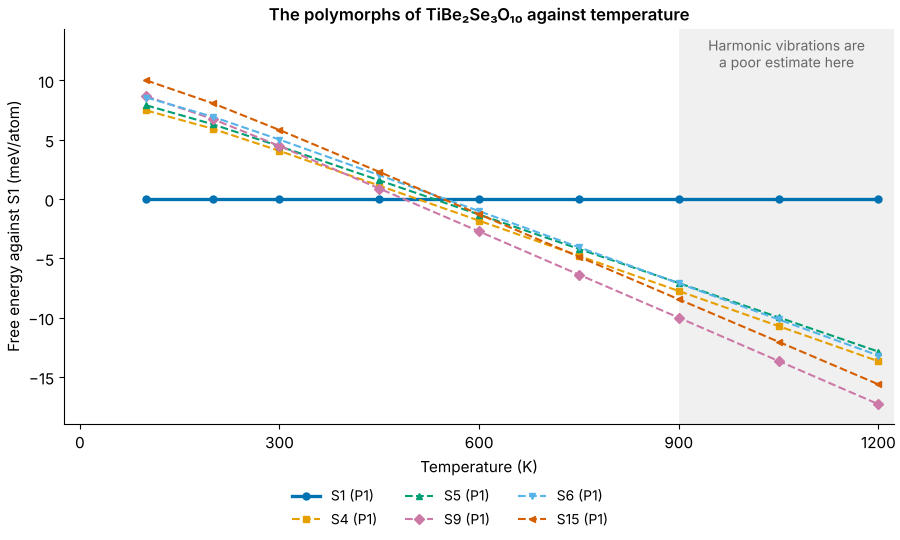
The free energies of the 6 polymorphs that come nearest to the lowest at some temperature up to 900 K, each with harmonic vibrations and any orderings of its own. The lowest is S1 from 100 to 450 K and S9 from 600 to 900 K. The next is S4 at 300 K, 4.1 meV/atom higher, and S15 at 900 K, 1.5 meV/atom higher. Dashed lines are rough: S4, S5, S9, S6 and S15 owe much to soft modes, where the harmonic estimate is poor.

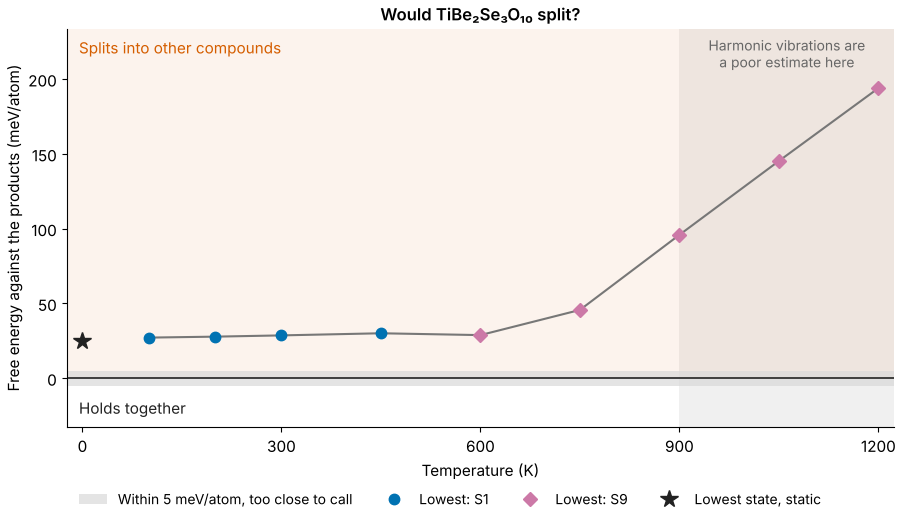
The free energy of the lowest polymorph against the lowest products at each temperature, in the learned potential with harmonic vibrations on both sides. It lies at +28.6 meV/atom at 300 K and +95.8 at 900 K. S9 owes much to soft modes, where the harmonic estimate is poor. The products are BeO, BeSeO3 and TiSe2O6 at 300 K, and BeO, TiO2 and SeO2 gas at 900 K. They form no solid solutions, and nothing is allowed to melt.
